# The vibrations of ZnCr2CuI2Br8

The nominal charges in ZnCr2CuI2Br8 are Zn +2, Cr +3, Cu +2, I -1 and Br -1. These are the harmonic vibrations of its low states, in a learned interatomic potential.

## S1, at 0.0 meV/atom

Harmonic phonons, in a supercell of 56 atoms: the mean frequency is 4.04 THz and the highest 8.88 THz.
At the few wave vectors tested for instability, no mode lies below 0.3i THz.
The zero-point energy is 25.1 meV/atom. The vibrational free energy is -46.3 meV/atom at 300 K and -399.1 at 900 K, with entropies of 4.93 and 8.16 k per atom.

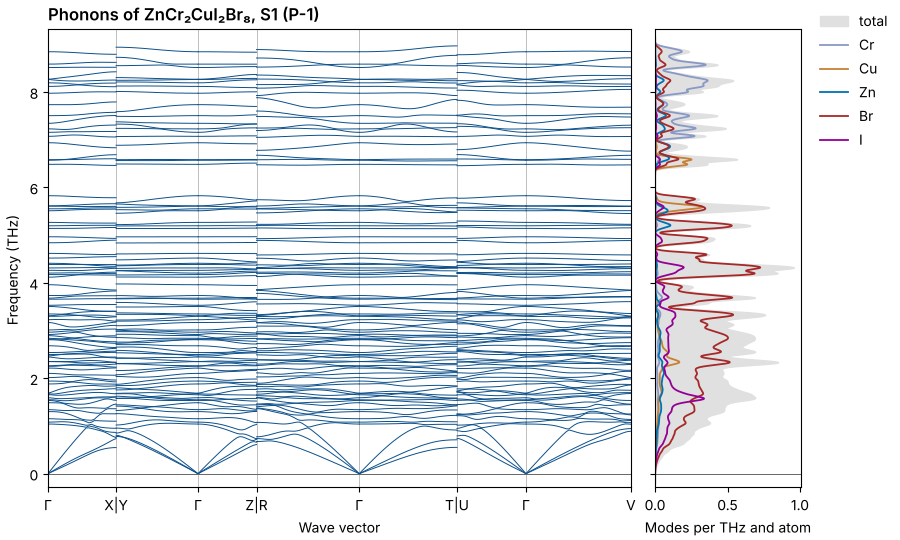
The phonon dispersion of S1, the lowest state, and its density of states by element, from finite displacements in a supercell of 224 atoms in the learned potential, with no splitting of longitudinal and transverse optical modes at Γ. No branch is imaginary. The top tenth of the frequency range, which ends near 9.0 THz, is 76% Cr and 18% Br by kinetic energy, and the lowest 15% of the modes are 52% Br and 31% I.

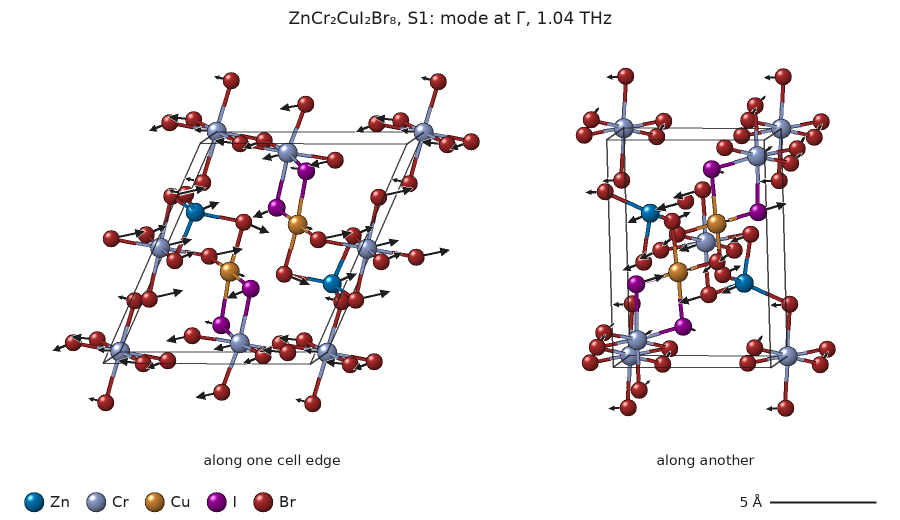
The lowest optical mode at Γ, in S1: 1.04 THz (35 cm⁻¹). By kinetic energy it is 66% Br and 18% I. The arrows give the atoms' displacements, much enlarged and seen along two edges of the cell. Those under 15% of the largest are left out.

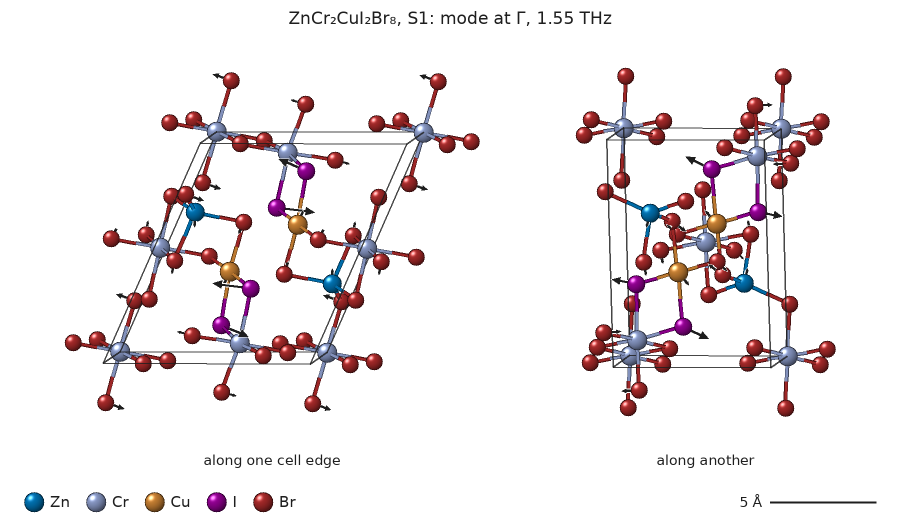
The mode at Γ in which I carries most of the motion, in S1: 1.55 THz (52 cm⁻¹). By kinetic energy it is 79% I and 17% Br. The arrows give the atoms' displacements, much enlarged and seen along two edges of the cell. Those under 15% of the largest are left out.

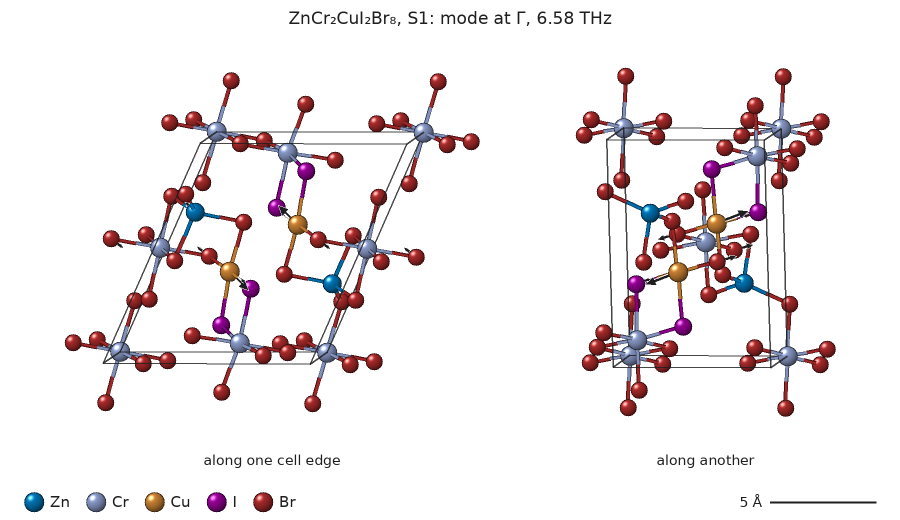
The mode at Γ in which Cu carries most of the motion, in S1: 6.58 THz (220 cm⁻¹). By kinetic energy it is 68% Cu and 21% Br. The arrows give the atoms' displacements, much enlarged and seen along two edges of the cell. Those under 15% of the largest are left out.

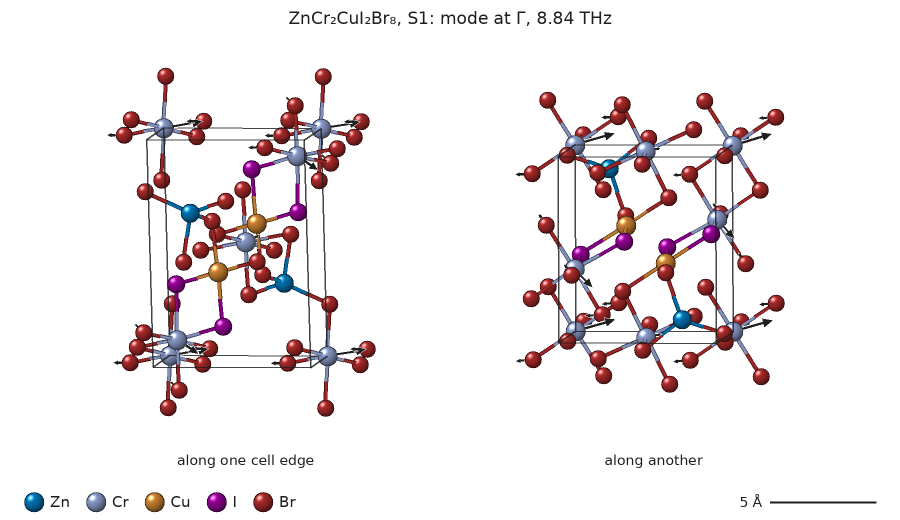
The highest mode at Γ, in S1: 8.84 THz (295 cm⁻¹). By kinetic energy it is 80% Cr and 19% Br. The arrows give the atoms' displacements, much enlarged and seen along two edges of the cell. Those under 15% of the largest are left out.

## S4, at +2.3 meV/atom

Harmonic phonons, in a supercell of 42 atoms: the mean frequency is 3.97 THz and the highest 8.87 THz.
At the few wave vectors tested for instability, no mode lies below 0.3i THz.
The zero-point energy is 24.6 meV/atom. The vibrational free energy is -46.4 meV/atom at 300 K and -399.3 at 900 K, with entropies of 4.92 and 8.16 k per atom.

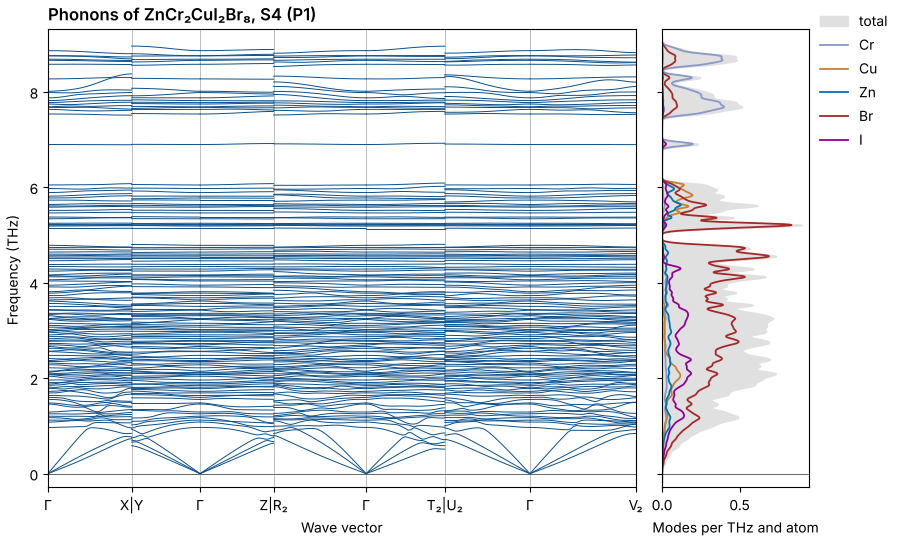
The phonon dispersion of S4, at +2.3 meV/atom, and its density of states by element, from finite displacements in a supercell of 336 atoms in the learned potential, with no splitting of longitudinal and transverse optical modes at Γ. No branch is imaginary. The top tenth of the frequency range, which ends near 9.0 THz, is 80% Cr and 19% Br by kinetic energy, and the lowest 15% of the modes are 51% Br and 24% I.

## S10, at +4.0 meV/atom

Harmonic phonons, in a supercell of 42 atoms: the mean frequency is 4.02 THz and the highest 8.76 THz.
At Γ, in THz: 0.00 0.00 0.00 1.11 1.37 1.46 1.57 1.83 1.99 2.07 2.26 2.37 2.49 2.50 2.63 2.82 3.00 3.04 3.19 3.37 3.55 3.66 3.85 4.11 4.21 4.30 4.44 4.61 4.63 5.01 5.33 5.47 6.15 6.20 6.30 6.70 7.43 7.75 7.85 8.11 8.60 8.62
At the few wave vectors tested for instability, no mode lies below 0.3i THz.
The zero-point energy is 24.9 meV/atom. The vibrational free energy is -47.1 meV/atom at 300 K and -401.7 at 900 K, with entropies of 4.96 and 8.19 k per atom.

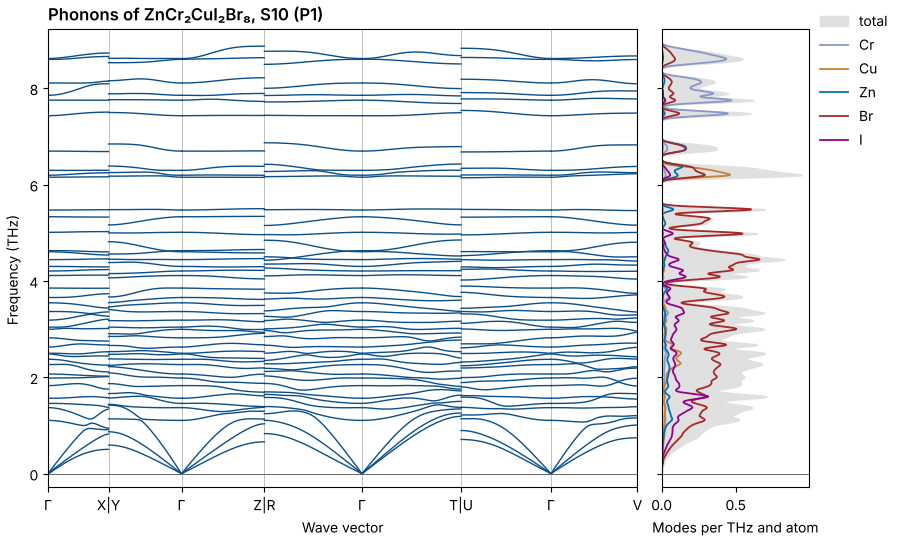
The phonon dispersion of S10, at +4.0 meV/atom, and its density of states by element, from finite displacements in a supercell of 448 atoms in the learned potential, with no splitting of longitudinal and transverse optical modes at Γ. No branch is imaginary. The top tenth of the frequency range, which ends near 8.9 THz, is 78% Cr and 18% Br by kinetic energy, and the lowest 15% of the modes are 52% Br and 30% I.
